# Growing a film: the amorphous limit and substrates: Ti2Si3Se9O, polymorph F1

The nominal charges in Ti2Si3Se9O are Ti +4, Si +4, Se -2 and O -2.

Five copies of S1, of 120 atoms each, were melted in the learned potential at 3200 K, which is superheated and no melting point, and held there for 8 ps. Each liquid was relaxed as it stood, and also cooled from 2400 to 640 K at 55 K/ps and then relaxed.

To melt it, the crystal was expanded and heated in steps. The slowest element's mean square displacement in each step, as the median of the five, and then in each held liquid over its second half:
```
1200 K  0.32 Å²
1600 K  0.43 Å²
2000 K  0.60 Å²
2500 K  3.21 Å²
3200 K  16.07 Å²
in the liquids: 30.8 42.4 20.0 41.0 26.2 Å²
```

Energies in meV/atom at 0 K. Strongest Bragg peak (S1 has 1.00; above 0.5 not counted as a glass). Share of the nominal anions bonded to another one.
```
melt  quench   E - E(S1)  V/V(S1)  Bragg peak  paired anions
   1  at once     +263.4     1.08        0.17           0.36
   2  at once     +291.4     1.05        0.12           0.46
   3  at once     +267.6     1.07        0.12           0.35
   4  at once     +265.0     1.07        0.11           0.33
   5  at once     +262.4     1.09        0.12           0.29
   1  cooled      +193.1     1.15        0.21           0.10
   2  cooled      +161.3     1.20        0.18           0.09
   3  cooled      +165.9     1.22        0.23           0.14
   4  cooled      +157.0     1.19        0.15           0.11
   5  cooled      +159.0     1.22        0.12           0.14
at once: 5 glasses, lowest +262.4, mean +270.0, standard deviation 12.1
cooled: 5 glasses, lowest +157.0, mean +167.3, standard deviation 14.8
```

The samples are small and were cooled in picoseconds, so a real amorphous film would lie lower, and the limit is an upper bound. The standard deviation is between melts, and leaves out the error of the potential. Only lattices were compared, with nothing calculated of the interface or of reactions at it. Matches in large cells often arise by chance. The glasses have more bonds between anions than the crystal, so they aren't quite the same compound in another arrangement.

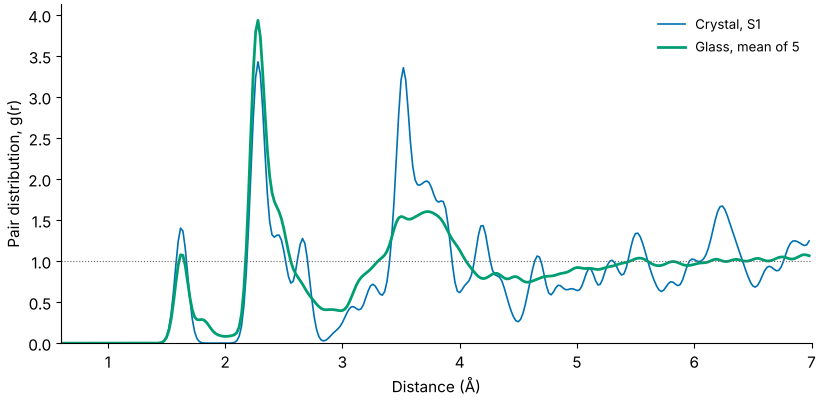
The pair distribution of all atoms in S1 and in the cooled glasses, broadened by 0.05 Å.

Each close polymorph's matches follow. Planes are indexed in the conventional cell on the first line, and a positive strain stretches the film.

```
F1: Cm, a b c 14.208 3.565 28.850, angles 90.0 100.8 90.0, from DFT, at this ordering's positions with shared sites taken as one
substrates that match: 0 of 29
```

```
F2: Cm, a b c 56.522 3.567 14.325, angles 90.0 93.8 90.0, from DFT, at this ordering's positions with shared sites taken as one
substrate  face        film plane  cells, film:substrate  area (Å²)  film's strains (%)
InP        (1 1 1)     (1 0 0)                       2:7      105.0  +1.70 +1.05
Ge         (1 1 1)     (1 0 0)                       2:7       96.9  -2.32 -2.94
substrates that match: 2 of 29
```

```
S4: Cm, a b c 28.245 3.567 23.822, angles 90.0 115.7 90.0, from DFT
substrates that match: 0 of 29
```

```
S2: P1, a b c 3.569 14.376 21.426, angles 79.0 89.9 89.9, from DFT
substrate  face        film plane  cells, film:substrate  area (Å²)  film's strains (%)
InP        (1 1 1)     (0 0 1)                       2:7      105.0  +1.35 +0.99
Ge         (1 1 1)     (0 0 1)                       2:7       96.9  -2.65 -3.00
substrates that match: 2 of 29
```

```
F2-5: P1, a b c 3.563 14.483 28.160, angles 95.2 90.2 90.0, from DFT
substrate  face        film plane  cells, film:substrate  area (Å²)  film's strains (%)
InP        (1 1 1)     (0 0 1)                       2:7      105.0  +1.16 +0.59
substrates that match: 1 of 29
```

```
S13: P1, a b c 3.562 14.191 21.833, angles 80.4 87.3 88.4, from DFT
substrates that match: 0 of 29
```

```
F3: Cm, a b c 14.068 3.552 14.545, angles 90.0 94.7 90.0, from DFT, at this ordering's positions with shared sites taken as one
substrate  face        film plane  cells, film:substrate  area (Å²)  film's strains (%)
InP        (1 1 1)     (1 0 0)                       2:7      105.0  +1.50 +0.17
Al2O3      (1 1 -2 0)  (2 0 -1)                      2:3      106.6  -1.34 -2.66
substrates that match: 2 of 29
```

```
S7: P1, a b c 7.095 7.239 14.867, angles 100.0 97.0 104.1, from DFT
substrate  face        film plane  cells, film:substrate  area (Å²)  film's strains (%)
Ge         (1 1 1)     (0 0 1)                       2:7       96.9  -0.35 -2.40
InP        (1 1 1)     (0 1 -1)                      1:7      105.0  +1.61 -2.48
GaAs       (1 1 1)     (0 0 1)                       2:7       96.7  -0.44 -2.49
Pt         (1 1 1)     (1 0 0)                      1:16      106.9  +2.58 -1.64
substrates that match: 4 of 29
```

```
S20: Pm, a b c 14.191 3.567 21.807, angles 90.0 99.9 90.0, from DFT
substrate  face        film plane  cells, film:substrate  area (Å²)  film's strains (%)
InP        (1 1 1)     (0 0 1)                       2:7      105.0  +2.66 +1.05
Ge         (1 1 1)     (0 0 1)                       2:7       96.9  -1.39 -2.94
substrates that match: 2 of 29
```

```
S11: P1, a b c 3.567 17.299 18.230, angles 75.1 87.3 84.1, from DFT
substrates that match: 0 of 29
```

Those substrates' conventional cells, in Å, as relaxed in r²SCAN+rVV10:
```
InP      F-43m     5.887 5.887 5.887
Ge       Fd-3m     5.654 5.654 5.654
Al2O3    R-3c      4.750 4.750 12.962
GaAs     F-43m     5.649 5.649 5.649
Pt       Fm-3m     3.929 3.929 3.929
```
